# Raman spectra of a single crystal: Mn5Co3F26, polymorph F2

The nominal charges in Mn5Co3F26 are Mn +4, Co +2 and F -1.

The state of this polymorph that was run is F2-14.

The modes are from r²SCAN+rVV10 with a Hubbard U of 5.87 eV on Co and 5.44 eV on Mn, and the response to a field from HSE06, in our DFT code. The log of the vibrations tells of the spins and the U.

A single crystal shows a mode's Raman tensor entry by entry. With the laser polarised along i and the analyser along j, a line's area goes as the square of the entry ij, summed over a degenerate mode's partners, times (ν₀ − ν)⁴ (n + 1)/ν, as in a powder. The tensors are those calculated for the Raman spectrum, in the Cartesian axes of the relaxed cell, and are printed in its log.

The largest area is that of the mode at 588 cm⁻¹ (A) in the geometry yy, where the squared entry is 79.5384 Å⁴/amu. With that as 100, at 532 nm and 300 K, the areas are:

| cm⁻¹ | Symmetry | xx | yy | zz | yz | xz | xy |
| --- | --- | --- | --- | --- | --- | --- | --- |
| 36.6 | A | 0.0 | 0.0 | 0.0 | 1.2 | 0.0 | 0.0 |
| 44.1 | A | 0.1 | 0.0 | 1.2 | 0.0 | 0.3 | 0.0 |
| 50.4 | A | 0.0 | 0.0 | 0.3 | 0.1 | 0.0 | 0.0 |
| 54.4 | A | 0.0 | 0.0 | 0.0 | 0.0 | 0.0 | 0.0 |
| 69.2 | A | 0.0 | 0.0 | 0.7 | 0.4 | 0.0 | 0.0 |
| 79.6 | A | 0.0 | 0.1 | 3.4 | 0.0 | 0.1 | 0.0 |
| 85.1 | A | 0.0 | 0.3 | 8.4 | 0.0 | 0.0 | 0.0 |
| 102.0 | A | 0.8 | 0.0 | 0.3 | 0.0 | 0.1 | 0.0 |
| 108.7 | A | 0.0 | 0.0 | 0.0 | 0.0 | 0.0 | 0.0 |
| 126.3 | A | 0.1 | 0.0 | 0.1 | 0.0 | 0.1 | 0.0 |
| 129.2 | A | 0.0 | 0.0 | 0.0 | 0.1 | 0.0 | 0.0 |
| 132.9 | A | 0.0 | 0.1 | 0.0 | 0.1 | 0.0 | 0.0 |
| 134.6 | A | 0.3 | 0.5 | 0.1 | 0.0 | 0.0 | 0.0 |
| 138.5 | A | 0.3 | 0.1 | 0.2 | 0.1 | 0.2 | 0.0 |
| 140.4 | A | 0.2 | 0.1 | 0.0 | 0.6 | 0.0 | 0.0 |
| 144.3 | A | 0.1 | 0.0 | 0.2 | 0.1 | 0.1 | 0.7 |
| 148.0 | A | 0.0 | 0.1 | 0.1 | 1.0 | 0.1 | 0.4 |
| 150.7 | A | 0.6 | 0.7 | 0.4 | 0.2 | 0.1 | 0.1 |
| 157.5 | A | 0.1 | 0.0 | 0.2 | 0.1 | 0.5 | 0.2 |
| 161.7 | A | 0.0 | 0.0 | 0.3 | 0.1 | 0.0 | 0.0 |
| 167.2 | A | 0.1 | 0.1 | 0.0 | 0.1 | 0.2 | 0.0 |
| 172.7 | A | 0.0 | 0.0 | 0.1 | 0.0 | 0.6 | 0.0 |
| 180.5 | A | 1.8 | 0.5 | 0.0 | 1.2 | 0.0 | 0.1 |
| 183.0 | A | 0.3 | 0.6 | 0.6 | 0.2 | 0.1 | 0.0 |
| 185.6 | A | 0.0 | 0.0 | 0.1 | 0.1 | 0.1 | 0.0 |
| 189.8 | A | 0.5 | 0.4 | 0.0 | 0.2 | 0.1 | 0.0 |
| 193.2 | A | 1.0 | 0.9 | 0.2 | 0.0 | 0.2 | 0.0 |
| 195.0 | A | 0.7 | 0.5 | 0.0 | 0.0 | 0.0 | 0.0 |
| 197.4 | A | 0.1 | 0.3 | 0.3 | 0.0 | 0.0 | 0.0 |
| 201.2 | A | 0.0 | 0.0 | 0.1 | 0.0 | 0.0 | 0.0 |
| 201.9 | A | 0.3 | 0.1 | 0.2 | 0.0 | 0.0 | 0.0 |
| 206.1 | A | 0.0 | 0.2 | 0.0 | 0.1 | 0.0 | 0.0 |
| 210.9 | A | 0.2 | 0.4 | 0.2 | 0.4 | 0.1 | 0.0 |
| 214.9 | A | 0.0 | 0.0 | 0.1 | 0.0 | 0.2 | 0.1 |
| 219.9 | A | 0.0 | 0.0 | 0.0 | 0.0 | 0.2 | 0.0 |
| 224.3 | A | 2.0 | 2.1 | 1.6 | 0.0 | 0.0 | 0.0 |
| 229.5 | A | 0.1 | 0.4 | 0.1 | 0.3 | 0.3 | 0.1 |
| 232.9 | A | 1.0 | 0.7 | 0.2 | 0.0 | 0.1 | 0.0 |
| 235.8 | A | 0.1 | 0.2 | 0.1 | 0.0 | 0.0 | 0.0 |
| 240.6 | A | 0.0 | 0.1 | 0.0 | 0.0 | 0.2 | 0.0 |
| 245.4 | A | 0.0 | 0.0 | 0.0 | 0.1 | 0.0 | 0.0 |
| 248.8 | A | 0.0 | 0.0 | 0.0 | 0.0 | 0.2 | 0.0 |
| 255.0 | A | 0.1 | 0.0 | 0.1 | 0.1 | 0.1 | 0.0 |
| 256.6 | A | 0.2 | 0.4 | 0.1 | 0.0 | 0.0 | 0.0 |
| 265.7 | A | 0.0 | 0.0 | 0.5 | 0.0 | 0.0 | 0.0 |
| 268.6 | A | 0.0 | 1.5 | 0.0 | 0.0 | 0.0 | 0.0 |
| 280.1 | A | 0.2 | 0.0 | 0.0 | 0.1 | 0.0 | 0.0 |
| 286.6 | A | 0.0 | 0.0 | 0.7 | 0.0 | 0.0 | 0.0 |
| 287.7 | A | 0.4 | 0.0 | 0.2 | 0.1 | 0.0 | 0.2 |
| 290.7 | A | 0.1 | 0.1 | 0.5 | 0.1 | 0.0 | 0.0 |
| 293.5 | A | 0.0 | 0.1 | 0.0 | 0.4 | 0.0 | 0.1 |
| 294.5 | A | 0.2 | 0.0 | 0.4 | 0.0 | 0.0 | 0.0 |
| 299.7 | A | 1.1 | 0.3 | 0.0 | 1.2 | 0.0 | 0.1 |
| 304.8 | A | 0.2 | 1.0 | 0.2 | 0.1 | 0.0 | 0.3 |
| 315.1 | A | 1.4 | 1.9 | 0.0 | 0.4 | 0.1 | 0.3 |
| 316.3 | A | 0.1 | 0.0 | 0.2 | 0.1 | 0.1 | 0.3 |
| 318.4 | A | 0.8 | 0.7 | 3.3 | 0.0 | 1.6 | 0.0 |
| 322.1 | A | 1.3 | 1.1 | 0.0 | 0.2 | 0.0 | 1.2 |
| 326.1 | A | 2.0 | 1.7 | 0.8 | 0.0 | 0.6 | 1.6 |
| 326.9 | A | 1.1 | 1.1 | 2.1 | 0.5 | 0.4 | 0.7 |
| 328.7 | A | 1.0 | 0.3 | 0.5 | 0.5 | 0.4 | 6.9 |
| 340.3 | A | 0.1 | 0.3 | 0.5 | 0.1 | 0.0 | 0.1 |
| 354.5 | A | 0.0 | 0.0 | 0.2 | 0.0 | 0.0 | 0.0 |
| 364.1 | A | 0.0 | 0.0 | 0.4 | 0.0 | 0.0 | 0.0 |
| 366.9 | A | 0.0 | 0.0 | 0.5 | 0.0 | 0.0 | 0.0 |
| 372.6 | A | 0.0 | 0.1 | 0.1 | 0.0 | 0.0 | 0.0 |
| 379.0 | A | 0.0 | 0.0 | 2.4 | 0.1 | 0.0 | 0.0 |
| 384.7 | A | 0.0 | 0.0 | 1.5 | 0.0 | 0.0 | 0.0 |
| 387.3 | A | 0.2 | 0.1 | 1.8 | 0.0 | 0.0 | 0.0 |
| 391.3 | A | 0.0 | 0.0 | 0.1 | 0.0 | 0.0 | 0.0 |
| 397.2 | A | 0.1 | 0.0 | 0.5 | 0.0 | 0.0 | 0.0 |
| 399.9 | A | 0.0 | 0.0 | 0.5 | 0.1 | 0.0 | 0.0 |
| 412.3 | A | 0.1 | 0.0 | 0.5 | 0.0 | 0.1 | 0.0 |
| 456.4 | A | 0.0 | 0.0 | 0.0 | 0.0 | 0.0 | 3.4 |
| 492.5 | A | 4.7 | 6.3 | 29.6 | 0.1 | 0.1 | 0.0 |
| 497.2 | A | 0.1 | 0.1 | 0.2 | 0.0 | 0.0 | 3.6 |
| 501.5 | A | 0.9 | 1.2 | 0.6 | 0.0 | 0.0 | 0.0 |
| 509.1 | A | 0.5 | 0.0 | 0.1 | 0.1 | 0.0 | 10.0 |
| 515.4 | A | 0.4 | 0.0 | 0.1 | 0.1 | 0.0 | 14.4 |
| 543.4 | A | 0.1 | 0.2 | 0.2 | 0.0 | 0.0 | 0.0 |
| 550.8 | A | 0.1 | 0.0 | 0.0 | 0.0 | 0.0 | 0.0 |
| 555.9 | A | 0.1 | 0.3 | 0.0 | 0.1 | 0.0 | 0.2 |
| 561.4 | A | 0.5 | 0.9 | 1.6 | 0.0 | 0.0 | 0.0 |
| 571.5 | A | 37.3 | 48.2 | 11.3 | 0.0 | 0.0 | 0.0 |
| 574.8 | A | 8.6 | 11.6 | 2.2 | 0.0 | 0.0 | 0.0 |
| 578.7 | A | 2.0 | 2.7 | 2.4 | 0.0 | 0.0 | 0.0 |
| 581.7 | A | 4.7 | 6.0 | 7.1 | 0.0 | 0.1 | 0.0 |
| 588.2 | A | 77.7 | 100.0 | 15.4 | 0.0 | 0.1 | 0.0 |
| 598.2 | A | 9.6 | 11.2 | 6.0 | 0.0 | 0.0 | 0.0 |
| 606.7 | A | 0.1 | 0.0 | 0.9 | 0.0 | 0.0 | 0.0 |
| 613.6 | A | 1.8 | 2.0 | 3.5 | 0.0 | 0.0 | 0.0 |
| 616.6 | A | 2.8 | 3.7 | 6.6 | 0.0 | 0.1 | 0.0 |
| 621.7 | A | 0.6 | 0.7 | 0.2 | 0.0 | 0.0 | 0.0 |
| 624.3 | A | 0.7 | 1.0 | 0.9 | 0.0 | 0.0 | 0.0 |
| 639.8 | A | 2.2 | 2.5 | 9.5 | 0.0 | 0.1 | 0.0 |
| 702.1 | A | 0.0 | 0.0 | 1.8 | 0.0 | 0.7 | 0.0 |
| 716.6 | A | 0.1 | 0.1 | 1.2 | 0.0 | 0.4 | 0.0 |
| 733.2 | A | 0.0 | 0.0 | 3.4 | 0.0 | 0.1 | 0.0 |
| 761.3 | A | 0.3 | 0.1 | 11.4 | 0.0 | 0.0 | 0.0 |

The polar modes' values are for transverse waves, and a geometry that makes a longitudinal or an oblique wave would shift them.

The Raman tensors are static ones, which hold for a laser well below the crystal's electronic transitions. On its k-mesh, r²SCAN+rVV10+U gives 1.80 eV for both the gap and the smallest direct gap. The HSE06 run for the field gives a gap of 2.16 eV on its own mesh. The laser's 2.33 eV is above every gap calculated here, so the crystal is likely to absorb the light and scatter it resonantly.

These gaps are only a guide to where absorption starts, since semilocal functionals tend to make gaps too small, a k-mesh can miss the band edges, and excitons are left out. The modes' frequencies and symmetries don't depend on the laser, but the strengths are those of scattering far from resonance, and a spectrum measured with this laser may have different ones.

A band gap doesn't give the energies of any transitions within the d shell of Co and the d shell of Mn, which can lie below it. One near the laser's energy could change the lines' strengths.

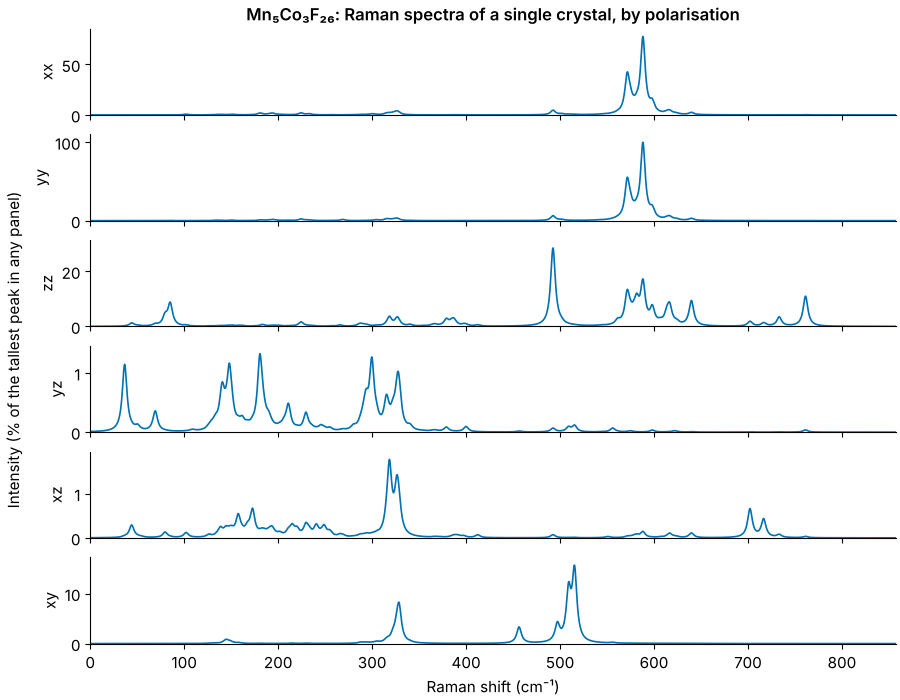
The Raman spectra of a single crystal of polymorph F2 of Mn5Co3F26 at 532 nm and 300 K, with resonance left out. Each panel's two letters are the Cartesian axes along which the incoming and the scattered light are polarised, and each has its own scale. Lines are drawn 6 cm⁻¹ wide.
